# The melt: density, structure, diffusion, conductivity and viscosity: Co3Mo5F26, polymorph F1

The nominal charges in Co3Mo5F26 are Co +2, Mo +4 and F -1.

Classical molecular dynamics of the melt in a learned interatomic potential, with diffusion from mean squared displacements and viscosity from the Green–Kubo relation. A melt has no memory of a polymorph, so this holds for the composition. The box holds 408 atoms for 82 ps, so the melt cannot part into two liquids or lose a gas as a real one might, and diffusion in so small a box is somewhat too slow. The nuclei are classical, and the potential has no explicit electrons.

A box of 408 atoms was melted at 1800 K and drawn out into a cube. Copies were run at 1.05, 1.2 and 1.35 times 1260 K, a working value that was set from the runs on polymorph F1 and is not a melting point. Each settled for 12 ps and was measured for 20 ps at zero pressure, and then ran for 50 ps at its mean volume with a weak thermostat. The time step was 2 fs.

A run is left out if it swelled to over 2.5 times the volume of the crystal at rest, as when something boils off, or if its volume drifted steadily by over 6% from the first three tenths of the measured stretch to the last three. So is any run hotter than one that swelled.

| T (K) | Volume over the crystal's | Drift (%) | Kept |
| --- | --- | --- | --- |
| 1320 | 1.42 ± 0.01 | 1.9 | yes |
| 1510 | 1.55 ± 0.06 | 2.7 | yes |
| 1700 | 1.72 ± 0.04 | 5.4 | yes |

At 1700 K the volume still changed by over 3%, so the values there are rough.

## Density and heat capacity

The enthalpy is measured from the crystal at rest, whose volume is 13.21 Å³ per atom. Errors are from five blocks, and are doubled, since a melt's blocks are correlated. The density is 1.66054 × 33.838/V, where 33.838 is the mean atomic mass.

| T set (K) | T found (K) | Enthalpy (meV/atom) | V (Å³/atom) | Density (g/cm³) |
| --- | --- | --- | --- | --- |
| 1320 | 1302 | 455.9 ± 7.5 | 18.82 ± 0.20 | 2.986 ± 0.031 |
| 1510 | 1519 | 542.5 ± 9.4 | 20.42 ± 0.76 | 2.751 ± 0.103 |
| 1700 | 1719 | 620.5 ± 13.3 | 22.73 ± 0.49 | 2.472 ± 0.054 |

A melt that is still settling, or boiling, shows a drift. These are successive tenths of each measured stretch, as the enthalpy and V.

| Tenth | 1320 K | 1510 K | 1700 K |
| --- | --- | --- | --- |
| 1 | 467.8, 18.65 | 557.3, 20.47 | 611.5, 21.81 |
| 2 | 456.7, 18.61 | 554.2, 19.53 | 624.8, 21.90 |
| 3 | 457.5, 18.93 | 541.6, 19.54 | 608.9, 22.12 |
| 4 | 451.2, 18.70 | 529.8, 19.55 | 598.2, 22.97 |
| 5 | 442.5, 18.58 | 537.1, 20.50 | 609.0, 23.39 |
| 6 | 442.5, 18.80 | 553.0, 21.86 | 614.6, 22.95 |
| 7 | 454.9, 18.61 | 549.1, 21.62 | 621.6, 22.74 |
| 8 | 457.9, 18.90 | 545.5, 21.35 | 631.6, 22.96 |
| 9 | 459.7, 19.15 | 539.2, 20.34 | 637.7, 23.06 |
| 10 | 467.9, 19.23 | 518.4, 19.47 | 647.2, 23.35 |

A straight line's slope is Σ (T − T̄) y / Σ (T − T̄)², with the temperatures found, and its error is from the points' errors or their scatter, whichever is larger. With y = ln V the expansion is 39.31/86993 = 452 ± 57 × 10⁻⁶/K, and with y the enthalpy the heat capacity is 34351/86993 = 0.3949 meV/K per atom, or 4.58 ± 0.42 k.

## Structure

g(r) is the density of one element's atoms at a distance r from another's, over their mean density. It was gathered in steps of 0.05 Å, and is printed in steps of 0.1 Å from the first that isn't empty.

At 1320 K:

| r (Å) | F–F | F–Co | F–Mo | Co–Co | Co–Mo | Mo–Mo |
| --- | --- | --- | --- | --- | --- | --- |
| 1.65 | 0 | 0.06 | 0.12 | 0 | 0 | 0 |
| 1.75 | 0 | 1.31 | 2.95 | 0 | 0 | 0 |
| 1.85 | 0 | 4.53 | 7.84 | 0 | 0 | 0 |
| 1.95 | 0 | 6.04 | 7.59 | 0 | 0 | 0 |
| 2.05 | 0.02 | 4.53 | 5.70 | 0 | 0 | 0.05 |
| 2.15 | 0.12 | 2.58 | 2.94 | 0 | 0 | 0.41 |
| 2.25 | 0.41 | 1.48 | 1.21 | 0 | 0 | 0.63 |
| 2.35 | 0.91 | 0.89 | 0.48 | 0 | 0 | 0.18 |
| 2.45 | 1.47 | 0.59 | 0.20 | 0 | 0 | 0.03 |
| 2.55 | 1.96 | 0.48 | 0.11 | 0 | 0 | 0.03 |
| 2.65 | 2.23 | 0.39 | 0.07 | 0.01 | 0.02 | 0.03 |
| 2.75 | 2.24 | 0.39 | 0.09 | 0.10 | 0.03 | 0.01 |
| 2.85 | 2.05 | 0.36 | 0.11 | 0.23 | 0.11 | 0.02 |
| 2.95 | 1.83 | 0.40 | 0.16 | 0.38 | 0.30 | 0.01 |
| 3.05 | 1.56 | 0.43 | 0.23 | 0.90 | 0.51 | 0.04 |
| 3.15 | 1.28 | 0.49 | 0.28 | 1.17 | 0.88 | 0.12 |
| 3.25 | 1.06 | 0.58 | 0.36 | 1.67 | 1.15 | 0.18 |
| 3.35 | 0.92 | 0.64 | 0.42 | 1.76 | 1.45 | 0.30 |
| 3.45 | 0.81 | 0.74 | 0.49 | 2.40 | 1.80 | 0.32 |
| 3.55 | 0.78 | 0.80 | 0.60 | 2.88 | 2.25 | 0.53 |
| 3.65 | 0.79 | 0.91 | 0.71 | 2.66 | 2.75 | 0.94 |
| 3.75 | 0.82 | 1.00 | 0.82 | 2.51 | 3.17 | 1.58 |
| 3.85 | 0.88 | 1.09 | 0.94 | 1.95 | 3.05 | 2.17 |
| 3.95 | 0.89 | 1.16 | 1.02 | 1.37 | 2.49 | 2.28 |
| 4.05 | 0.84 | 1.20 | 1.11 | 0.87 | 1.71 | 1.88 |
| 4.15 | 0.80 | 1.26 | 1.16 | 0.64 | 1.14 | 1.27 |
| 4.25 | 0.76 | 1.34 | 1.22 | 0.58 | 0.76 | 0.80 |
| 4.35 | 0.75 | 1.38 | 1.27 | 0.52 | 0.69 | 0.52 |
| 4.45 | 0.78 | 1.38 | 1.31 | 0.56 | 0.61 | 0.38 |
| 4.55 | 0.83 | 1.34 | 1.29 | 0.61 | 0.64 | 0.42 |
| 4.65 | 0.88 | 1.34 | 1.25 | 0.65 | 0.74 | 0.53 |
| 4.75 | 0.94 | 1.26 | 1.22 | 0.70 | 0.75 | 0.59 |
| 4.85 | 0.99 | 1.17 | 1.13 | 0.68 | 0.80 | 0.76 |
| 4.95 | 1.05 | 1.09 | 1.05 | 0.71 | 0.81 | 0.83 |
| 5.05 | 1.10 | 1.04 | 0.99 | 0.84 | 0.89 | 0.93 |
| 5.15 | 1.12 | 0.95 | 0.91 | 0.93 | 0.95 | 0.96 |
| 5.25 | 1.14 | 0.94 | 0.87 | 0.99 | 0.94 | 1.09 |
| 5.35 | 1.13 | 0.91 | 0.86 | 0.95 | 0.99 | 1.09 |
| 5.45 | 1.13 | 0.94 | 0.86 | 0.91 | 0.99 | 1.21 |
| 5.55 | 1.10 | 0.94 | 0.89 | 1.07 | 0.98 | 1.20 |
| 5.65 | 1.09 | 0.96 | 0.93 | 1.03 | 1.02 | 1.14 |
| 5.75 | 1.07 | 0.95 | 0.96 | 0.99 | 1.01 | 1.20 |
| 5.85 | 1.03 | 0.92 | 0.96 | 1.06 | 1.01 | 1.18 |
| 5.95 | 1.02 | 0.92 | 0.95 | 1.02 | 0.98 | 1.21 |

At 1510 K:

| r (Å) | F–F | F–Co | F–Mo | Co–Co | Co–Mo | Mo–Mo |
| --- | --- | --- | --- | --- | --- | --- |
| 1.65 | 0 | 0.11 | 0.16 | 0 | 0 | 0 |
| 1.75 | 0 | 1.62 | 3.30 | 0 | 0 | 0 |
| 1.85 | 0 | 4.80 | 8.39 | 0 | 0 | 0 |
| 1.95 | 0 | 6.12 | 7.98 | 0 | 0 | 0 |
| 2.05 | 0.03 | 4.67 | 5.82 | 0 | 0 | 0 |
| 2.15 | 0.17 | 2.72 | 3.12 | 0 | 0 | 0.11 |
| 2.25 | 0.48 | 1.53 | 1.45 | 0 | 0 | 0.13 |
| 2.35 | 1.02 | 0.97 | 0.64 | 0 | 0 | 0.08 |
| 2.45 | 1.55 | 0.67 | 0.26 | 0 | 0 | 0.03 |
| 2.55 | 1.95 | 0.53 | 0.15 | 0 | 0.01 | 0.03 |
| 2.65 | 2.16 | 0.46 | 0.11 | 0.05 | 0.02 | 0.01 |
| 2.75 | 2.22 | 0.44 | 0.10 | 0.12 | 0.06 | 0.02 |
| 2.85 | 2.10 | 0.42 | 0.12 | 0.33 | 0.14 | 0.04 |
| 2.95 | 1.85 | 0.46 | 0.15 | 0.45 | 0.41 | 0.06 |
| 3.05 | 1.59 | 0.52 | 0.19 | 0.81 | 0.80 | 0.09 |
| 3.15 | 1.36 | 0.57 | 0.24 | 1.24 | 1.12 | 0.15 |
| 3.25 | 1.15 | 0.61 | 0.31 | 1.51 | 1.41 | 0.31 |
| 3.35 | 0.99 | 0.69 | 0.39 | 1.98 | 1.65 | 0.41 |
| 3.45 | 0.87 | 0.76 | 0.48 | 2.42 | 2.01 | 0.43 |
| 3.55 | 0.82 | 0.87 | 0.60 | 2.44 | 2.26 | 0.64 |
| 3.65 | 0.83 | 0.90 | 0.74 | 2.78 | 2.90 | 0.96 |
| 3.75 | 0.85 | 1.01 | 0.81 | 2.48 | 3.12 | 1.57 |
| 3.85 | 0.88 | 1.07 | 0.95 | 1.91 | 3.02 | 1.82 |
| 3.95 | 0.87 | 1.13 | 0.99 | 1.26 | 2.46 | 2.13 |
| 4.05 | 0.85 | 1.19 | 1.09 | 0.96 | 1.79 | 1.88 |
| 4.15 | 0.81 | 1.32 | 1.14 | 0.73 | 1.24 | 1.16 |
| 4.25 | 0.78 | 1.34 | 1.23 | 0.58 | 0.90 | 0.88 |
| 4.35 | 0.77 | 1.39 | 1.24 | 0.65 | 0.71 | 0.56 |
| 4.45 | 0.80 | 1.41 | 1.28 | 0.66 | 0.65 | 0.47 |
| 4.55 | 0.83 | 1.36 | 1.25 | 0.56 | 0.65 | 0.47 |
| 4.65 | 0.88 | 1.35 | 1.27 | 0.64 | 0.67 | 0.48 |
| 4.75 | 0.94 | 1.27 | 1.23 | 0.69 | 0.77 | 0.59 |
| 4.85 | 0.98 | 1.21 | 1.14 | 0.70 | 0.76 | 0.72 |
| 4.95 | 1.04 | 1.15 | 1.06 | 0.80 | 0.82 | 0.81 |
| 5.05 | 1.07 | 1.07 | 1.02 | 0.75 | 0.86 | 0.95 |
| 5.15 | 1.11 | 0.98 | 0.97 | 0.83 | 0.93 | 0.96 |
| 5.25 | 1.14 | 1.02 | 0.92 | 0.95 | 0.95 | 1.00 |
| 5.35 | 1.13 | 0.96 | 0.89 | 0.91 | 0.98 | 1.09 |
| 5.45 | 1.13 | 0.95 | 0.88 | 0.87 | 0.95 | 1.14 |
| 5.55 | 1.11 | 0.96 | 0.89 | 0.98 | 1.00 | 1.22 |
| 5.65 | 1.09 | 0.95 | 0.92 | 0.97 | 1.03 | 1.18 |
| 5.75 | 1.07 | 0.94 | 0.95 | 1.07 | 1.04 | 1.23 |
| 5.85 | 1.04 | 0.95 | 0.97 | 1.01 | 1.04 | 1.22 |
| 5.95 | 1.03 | 0.93 | 0.97 | 1.02 | 1.07 | 1.20 |

At 1700 K:

| r (Å) | F–F | F–Co | F–Mo | Co–Co | Co–Mo | Mo–Mo |
| --- | --- | --- | --- | --- | --- | --- |
| 1.65 | 0 | 0.23 | 0.34 | 0 | 0 | 0 |
| 1.75 | 0 | 2.06 | 4.36 | 0 | 0 | 0 |
| 1.85 | 0 | 5.41 | 9.54 | 0 | 0 | 0 |
| 1.95 | 0.01 | 6.18 | 8.22 | 0 | 0 | 0 |
| 2.05 | 0.05 | 4.73 | 5.29 | 0 | 0 | 0.07 |
| 2.15 | 0.23 | 2.88 | 2.94 | 0 | 0 | 0.44 |
| 2.25 | 0.61 | 1.73 | 1.49 | 0 | 0 | 0.47 |
| 2.35 | 1.12 | 1.12 | 0.70 | 0 | 0 | 0.27 |
| 2.45 | 1.63 | 0.81 | 0.39 | 0.04 | 0.01 | 0.07 |
| 2.55 | 2.03 | 0.63 | 0.26 | 0.07 | 0.03 | 0.07 |
| 2.65 | 2.12 | 0.55 | 0.19 | 0.17 | 0.05 | 0.07 |
| 2.75 | 2.16 | 0.53 | 0.18 | 0.40 | 0.10 | 0.06 |
| 2.85 | 2.02 | 0.49 | 0.20 | 0.55 | 0.28 | 0.07 |
| 2.95 | 1.83 | 0.55 | 0.22 | 1.04 | 0.61 | 0.08 |
| 3.05 | 1.63 | 0.57 | 0.27 | 1.38 | 0.93 | 0.11 |
| 3.15 | 1.38 | 0.59 | 0.32 | 1.80 | 1.28 | 0.23 |
| 3.25 | 1.22 | 0.68 | 0.39 | 2.35 | 1.52 | 0.24 |
| 3.35 | 1.09 | 0.70 | 0.45 | 2.65 | 1.73 | 0.40 |
| 3.45 | 0.95 | 0.81 | 0.50 | 2.70 | 2.09 | 0.52 |
| 3.55 | 0.91 | 0.87 | 0.59 | 3.14 | 2.40 | 0.65 |
| 3.65 | 0.92 | 0.96 | 0.70 | 2.99 | 2.59 | 0.90 |
| 3.75 | 0.92 | 1.02 | 0.79 | 2.70 | 2.67 | 1.10 |
| 3.85 | 0.90 | 1.05 | 0.88 | 2.30 | 2.69 | 1.53 |
| 3.95 | 0.89 | 1.20 | 0.94 | 1.77 | 2.12 | 1.56 |
| 4.05 | 0.85 | 1.23 | 1.06 | 1.30 | 1.63 | 1.44 |
| 4.15 | 0.81 | 1.29 | 1.11 | 1.02 | 1.25 | 1.17 |
| 4.25 | 0.80 | 1.39 | 1.15 | 0.80 | 0.96 | 0.87 |
| 4.35 | 0.80 | 1.41 | 1.18 | 0.85 | 0.80 | 0.70 |
| 4.45 | 0.82 | 1.41 | 1.20 | 0.81 | 0.77 | 0.63 |
| 4.55 | 0.84 | 1.40 | 1.20 | 0.76 | 0.74 | 0.64 |
| 4.65 | 0.89 | 1.36 | 1.18 | 0.81 | 0.74 | 0.65 |
| 4.75 | 0.93 | 1.33 | 1.16 | 0.84 | 0.77 | 0.67 |
| 4.85 | 0.98 | 1.22 | 1.10 | 0.83 | 0.75 | 0.81 |
| 4.95 | 1.02 | 1.17 | 1.07 | 0.93 | 0.84 | 0.85 |
| 5.05 | 1.05 | 1.15 | 1.03 | 0.88 | 0.85 | 0.94 |
| 5.15 | 1.09 | 1.08 | 0.98 | 0.97 | 0.94 | 0.96 |
| 5.25 | 1.10 | 1.07 | 0.94 | 0.98 | 0.87 | 1.00 |
| 5.35 | 1.10 | 1.03 | 0.96 | 1.04 | 0.91 | 1.10 |
| 5.45 | 1.10 | 1.00 | 0.92 | 1.00 | 0.95 | 1.12 |
| 5.55 | 1.09 | 0.99 | 0.93 | 1.02 | 0.96 | 1.18 |
| 5.65 | 1.08 | 0.97 | 0.96 | 1.08 | 1.07 | 1.23 |
| 5.75 | 1.07 | 0.95 | 0.93 | 1.20 | 1.01 | 1.22 |
| 5.85 | 1.06 | 0.95 | 0.97 | 1.16 | 1.09 | 1.15 |
| 5.95 | 1.04 | 0.97 | 0.97 | 1.15 | 1.06 | 1.13 |

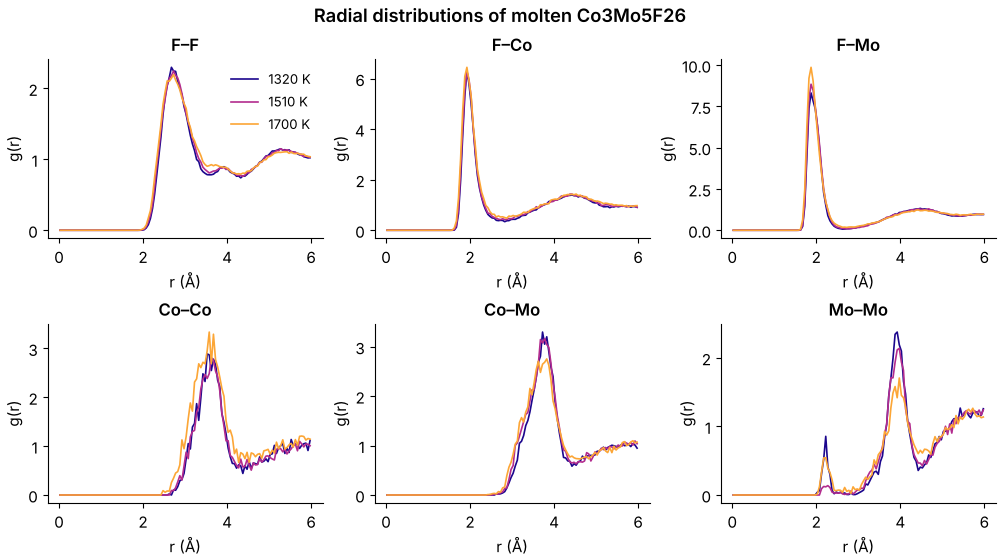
The radial distribution of each pair of elements in molten Co3Mo5F26, at 1320, 1510 and 1700 K.

The number of neighbours is the integral of 4πr²ρ g(r) out to the minimum after the first peak, on the finer steps. A peak under 0.8 doesn't count, and a pair is left out unless g(r), smoothed, then falls to under 1 and under 0.6 of the peak within the range gathered.

| T (K) | Pair | Peak (Å) | Height | Minimum (Å) | Of the second round the first | Of the first round the second |
| --- | --- | --- | --- | --- | --- | --- |
| 1320 | F–F | 2.68 | 2.3 | 4.35 | 13.28 | 13.28 |
| 1510 | F–F | 2.73 | 2.2 | 4.35 | 12.57 | 12.57 |
| 1700 | F–F | 2.73 | 2.2 | 4.30 | 11.34 | 11.34 |
| 1320 | F–Co | 1.93 | 6.3 | 2.85 | 0.59 | 5.09 |
| 1510 | F–Co | 1.93 | 6.3 | 2.80 | 0.57 | 4.91 |
| 1700 | F–Co | 1.93 | 6.4 | 2.85 | 0.57 | 4.90 |
| 1320 | F–Mo | 1.88 | 8.3 | 2.70 | 1.12 | 5.81 |
| 1510 | F–Mo | 1.88 | 8.8 | 2.75 | 1.11 | 5.79 |
| 1700 | F–Mo | 1.88 | 9.9 | 2.75 | 1.07 | 5.55 |
| 1320 | Co–Co | 3.53 | 2.9 | 4.40 | 1.74 | 1.74 |
| 1510 | Co–Co | 3.62 | 2.8 | 4.60 | 1.74 | 1.74 |
| 1700 | Co–Co | 3.58 | 3.3 | 4.55 | 1.99 | 1.99 |
| 1320 | Co–Mo | 3.73 | 3.3 | 4.50 | 3.41 | 2.05 |
| 1510 | Co–Mo | 3.78 | 3.2 | 4.55 | 3.39 | 2.04 |
| 1700 | Co–Mo | 3.83 | 2.8 | 4.60 | 3.07 | 1.84 |
| 1320 | Mo–Mo | 3.93 | 2.4 | 4.50 | 2.08 | 2.08 |
| 1510 | Mo–Mo | 3.98 | 2.1 | 4.55 | 1.92 | 1.92 |
| 1700 | Mo–Mo | 3.98 | 1.7 | 4.50 | 1.58 | 1.58 |

## Diffusion

The mean squared displacement of F, in Å²:

| Time (ps) | 1320 K | 1510 K | 1700 K |
| --- | --- | --- | --- |
| 0.1 | 0.52 | 0.62 | 0.76 |
| 0.2 | 0.96 | 1.18 | 1.57 |
| 0.3 | 1.34 | 1.72 | 2.42 |
| 0.4 | 1.68 | 2.22 | 3.27 |
| 0.7 | 2.51 | 3.54 | 5.68 |
| 1.2 | 3.54 | 5.40 | 9.40 |
| 1.9 | 4.70 | 7.67 | 14.23 |
| 3.1 | 6.50 | 11.18 | 22.12 |
| 5.0 | 9.09 | 16.55 | 34.34 |
| 7.5 | 12.48 | 23.54 | 49.52 |
| 10.0 | 15.68 | 30.62 | 64.72 |
| 12.5 | 18.95 | 37.04 | 79.25 |
| 15.0 | 22.08 | 43.71 | 94.78 |
| 17.5 | 25.27 | 50.00 | 108.49 |
| 20.0 | 28.39 | 56.76 | 123.47 |

The mean squared displacement of Co, in Å²:

| Time (ps) | 1320 K | 1510 K | 1700 K |
| --- | --- | --- | --- |
| 0.1 | 0.28 | 0.33 | 0.40 |
| 0.2 | 0.60 | 0.73 | 0.92 |
| 0.3 | 0.88 | 1.09 | 1.44 |
| 0.4 | 1.12 | 1.43 | 1.95 |
| 0.7 | 1.71 | 2.33 | 3.40 |
| 1.2 | 2.48 | 3.63 | 5.67 |
| 1.9 | 3.38 | 5.31 | 8.73 |
| 3.1 | 4.85 | 7.92 | 13.87 |
| 5.0 | 7.16 | 11.87 | 21.76 |
| 7.5 | 10.44 | 16.90 | 31.82 |
| 10.0 | 13.84 | 21.34 | 43.08 |
| 12.5 | 17.27 | 26.37 | 55.13 |
| 15.0 | 21.11 | 31.21 | 67.53 |
| 17.5 | 23.51 | 36.21 | 79.58 |
| 20.0 | 27.98 | 40.49 | 89.41 |

The mean squared displacement of Mo, in Å²:

| Time (ps) | 1320 K | 1510 K | 1700 K |
| --- | --- | --- | --- |
| 0.1 | 0.15 | 0.18 | 0.22 |
| 0.2 | 0.37 | 0.45 | 0.61 |
| 0.3 | 0.59 | 0.76 | 1.08 |
| 0.4 | 0.80 | 1.06 | 1.60 |
| 0.7 | 1.32 | 1.89 | 3.26 |
| 1.2 | 1.95 | 3.14 | 6.07 |
| 1.9 | 2.62 | 4.75 | 9.90 |
| 3.1 | 3.68 | 7.36 | 16.57 |
| 5.0 | 5.36 | 11.63 | 27.21 |
| 7.5 | 7.82 | 17.57 | 40.24 |
| 10.0 | 10.21 | 23.61 | 53.05 |
| 12.5 | 12.63 | 29.20 | 65.50 |
| 15.0 | 15.13 | 35.16 | 77.96 |
| 17.5 | 17.65 | 40.19 | 89.74 |
| 20.0 | 19.87 | 45.56 | 101.26 |

D is a sixth of the slope between a tenth and four tenths of the run, with an error from resampling the atoms. The table has it in 10⁻⁵ cm²/s, which is a tenth of an Å²/ps.

| Element | 1320 K | 1510 K | 1700 K |
| --- | --- | --- | --- |
| F | 2.14 ± 0.08 | 4.44 ± 0.20 | 9.89 ± 0.40 |
| Co | 2.28 ± 0.23 | 3.20 ± 0.31 | 7.69 ± 1.04 |
| Mo | 1.62 ± 0.18 | 3.78 ± 0.33 | 8.24 ± 0.65 |

## Ionic conductivity

If the ions moved independently with their nominal charges, σ would be Σ N q² D / (V kT), which is 16.02 S/cm when q is in e, D in Å²/ps, V in Å³ and kT in eV. At 1320 K that is 16.02 × (312 × 1² × 0.2141 + 36 × 2² × 0.2283 + 60 × 4² × 0.1621)/(7677 × 0.1137) = 4.68 S/cm. Ions that are bound in a complex move together and carry less. So the second value uses the growth of the squared total dipole, Σ q r, between 1 and 3 ps, in the place of 6 t Σ N q² D. Its error is from five blocks.

| T (K) | Independent (S/cm) | Dipole's growth over 6 t V (e²/Å ps) | Together (S/cm) |
| --- | --- | --- | --- |
| 1320 | 4.68 ± 0.32 | 5.35e-3 ± 9.06e-4 | 0.75 ± 0.13 |
| 1510 | 8.09 ± 0.49 | 4.62e-3 ± 1.09e-3 | 0.57 ± 0.13 |
| 1700 | 14.28 ± 0.77 | 1.49e-2 ± 2.86e-3 | 1.63 ± 0.31 |

## Viscosity

The viscosity is V/kT times the integral of a shear stress's correlation with itself. Five independent shear stresses were followed, each in two halves of the run, and the error is the standard error of those ten. The table has the integral in mPa s against its upper limit.

| Limit (ps) | 1320 K | 1510 K | 1700 K |
| --- | --- | --- | --- |
| 0.2 | 1.04 ± 0.05 | 0.88 ± 0.06 | 0.57 ± 0.03 |
| 0.4 | 1.30 ± 0.09 | 1.13 ± 0.09 | 0.60 ± 0.05 |
| 0.6 | 1.37 ± 0.10 | 1.28 ± 0.12 | 0.60 ± 0.07 |
| 0.8 | 1.48 ± 0.15 | 1.40 ± 0.17 | 0.64 ± 0.06 |
| 1.0 | 1.63 ± 0.18 | 1.56 ± 0.18 | 0.72 ± 0.08 |
| 1.2 | 1.63 ± 0.22 | 1.67 ± 0.20 | 0.76 ± 0.11 |
| 1.4 | 1.72 ± 0.24 | 1.78 ± 0.23 | 0.78 ± 0.14 |
| 1.6 | 1.77 ± 0.27 | 1.87 ± 0.28 | 0.78 ± 0.14 |
| 1.8 | 1.80 ± 0.29 | 1.90 ± 0.31 | 0.78 ± 0.15 |
| 2.0 | 1.82 ± 0.33 | 2.00 ± 0.33 | 0.82 ± 0.16 |
| 2.2 | 1.90 ± 0.37 | 2.06 ± 0.34 | 0.83 ± 0.18 |
| 2.4 | 2.03 ± 0.40 | 2.13 ± 0.36 | 0.82 ± 0.19 |
| 2.6 | 2.10 ± 0.43 | 2.15 ± 0.37 | 0.80 ± 0.19 |
| 2.8 | 2.18 ± 0.42 | 2.17 ± 0.39 | 0.83 ± 0.20 |
| 3.0 | 2.12 ± 0.41 | 2.19 ± 0.39 | 0.79 ± 0.22 |
| 3.2 | 2.13 ± 0.39 | 2.22 ± 0.39 | 0.78 ± 0.23 |
| 3.4 | 2.15 ± 0.37 | 2.24 ± 0.41 | 0.81 ± 0.23 |
| 3.6 | 2.14 ± 0.35 | 2.25 ± 0.43 | 0.82 ± 0.24 |
| 3.8 | 2.16 ± 0.35 | 2.19 ± 0.43 | 0.89 ± 0.24 |
| 4.0 | 2.25 ± 0.34 | 2.16 ± 0.43 | 0.92 ± 0.25 |

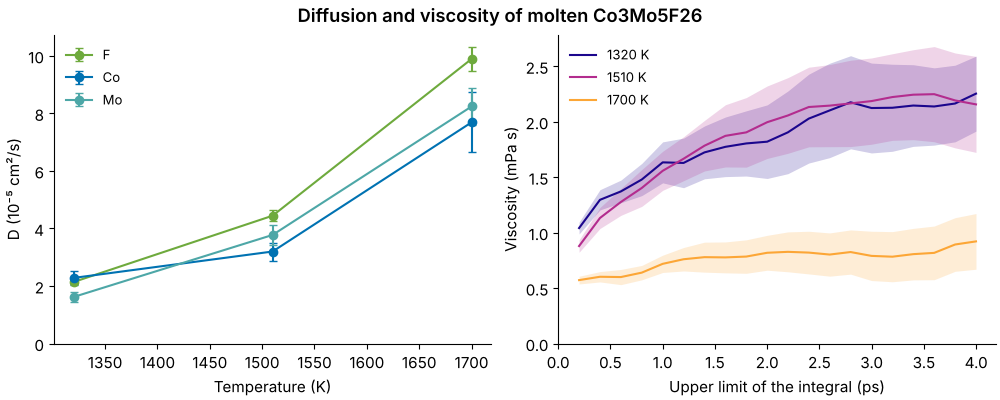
Each element's diffusion coefficient in molten Co3Mo5F26 against temperature (left), and the Green–Kubo integral of its shear stress with its standard error (right). Its noise grows with the limit, so a viscosity is read from the first stretch that rises by under 15%, if there is one, and leaves out any later drift.

Noise grows with the limit, so the value taken is the mean over the first stretch, from 0.6, 1, 1.4 or 2 ps to twice that, in which the integral rises by under 15%. Half that stretch's change is added to its error in quadrature. Failing such a stretch the last is used, and gives only a lower limit if the rise is larger than the error. At 1320 K it is 1.73 ± 0.27 mPa s, from 1 to 2 ps. At 1510 K it is 2.16 ± 0.40 mPa s, from 2 to 4 ps. At 1700 K it is 0.77 ± 0.14 mPa s, from 1 to 2 ps.

Further known sources of error: the dynamics' short sampling or drift.
